# Phonon polaritons: Ti6Sn2PbBr36, polymorph F1

The nominal charges in Ti6Sn2PbBr36 are Ti +4, Sn +4, Pb +4 and Br -1.

## Ordering F1-10 (P1)

It stands for 51% of the polymorph at 300 K. Its modes are its own, so what follows isn't averaged with other orderings.

The modes are from r²SCAN+rVV10, and the response to a field from r²SCAN, in our DFT code.

Light and a polar vibration of the same frequency mix into a phonon polariton. Its wave vector is k = 2πν√ε(ν), where ε(ν) is ε∞ plus each mode's S/(ν₀² − ν²). The strengths S follow from the Born charges and the modes, and are printed in the log of the infrared spectrum.

With ε∞ of 3.546, 3.469 and 3.475 along x, y and z, and without damping, these give the following. A dash marks a negative permittivity, at which no wave travels. Only the diagonal is used, which is approximate in a crystal of this low symmetry.

| cm⁻¹ | ε xx | ε yy | ε zz | k/2π along x, y, z's fields (cm⁻¹) |
| --- | --- | --- | --- | --- |
| 5.4 | 4.16 | 4.13 | 4.15 | 11 11 11 |
| 10.4 | 4.16 | 4.14 | 4.16 | 21 21 21 |
| 15.4 | 4.17 | 4.16 | 4.18 | 31 31 31 |
| 20.4 | 4.20 | 4.19 | 4.22 | 42 42 42 |
| 25.4 | 4.28 | 4.32 | 4.43 | 53 53 53 |
| 30.4 | 4.25 | 4.23 | 4.06 | 63 63 61 |
| 35.4 | 4.02 | 4.47 | 4.21 | 71 75 73 |
| 40.4 | 3.51 | 4.44 | 4.89 | 76 85 89 |
| 45.4 | 4.13 | 4.39 | 3.64 | 92 95 87 |
| 50.4 | 4.14 | 4.00 | 4.13 | 103 101 102 |
| 55.4 | 4.11 | 4.21 | 2.42 | 112 114 86 |
| 60.4 | 4.26 | 4.38 | 4.42 | 125 126 127 |
| 65.4 | 4.44 | 4.66 | 4.83 | 138 141 144 |
| 70.4 | 9.34 | 15.63 | 5.40 | 215 278 164 |
| 75.4 | 3.72 | 4.37 | 4.18 | 145 158 154 |
| 80.4 | 4.63 | 5.72 | 5.24 | 173 192 184 |
| 85.4 | 0.72 | 0.67 | 0.49 | 73 70 60 |
| 90.4 | -6.10 | -0.97 | 2.31 | – – 137 |
| 95.4 | 3.45 | 3.32 | 3.29 | 177 174 173 |
| 100.4 | 3.67 | 3.51 | 3.49 | 192 188 188 |
| 105.4 | 3.77 | 3.61 | 3.60 | 205 200 200 |
| 110.4 | 3.82 | 3.68 | 3.67 | 216 212 211 |
| 115.4 | 3.86 | 3.72 | 3.72 | 227 223 223 |
| 120.4 | 3.89 | 3.76 | 3.76 | 238 234 233 |
| 125.4 | 3.92 | 3.79 | 3.79 | 248 244 244 |
| 130.4 | 3.94 | 3.82 | 3.82 | 259 255 255 |
| 135.4 | 3.96 | 3.84 | 3.84 | 269 265 265 |
| 140.4 | 3.98 | 3.86 | 3.86 | 280 276 276 |
| 145.4 | 4.00 | 3.88 | 3.88 | 291 286 287 |
| 150.4 | 4.02 | 3.90 | 3.90 | 301 297 297 |
| 155.4 | 4.04 | 3.92 | 3.92 | 312 308 308 |
| 160.4 | 4.05 | 3.94 | 3.95 | 323 319 319 |
| 165.4 | 4.08 | 3.97 | 3.97 | 334 329 329 |
| 170.4 | 4.10 | 3.99 | 3.99 | 345 340 340 |
| 175.4 | 4.12 | 4.01 | 4.02 | 356 351 352 |
| 180.4 | 4.15 | 4.04 | 4.05 | 368 363 363 |
| 185.4 | 4.18 | 4.08 | 4.08 | 379 374 375 |
| 190.4 | 4.22 | 4.12 | 4.12 | 391 386 387 |
| 195.4 | 4.27 | 4.16 | 4.17 | 404 399 399 |
| 200.4 | 4.34 | 4.23 | 4.24 | 417 412 413 |
| 205.4 | 4.44 | 4.33 | 4.34 | 433 427 428 |
| 210.4 | 4.61 | 4.50 | 4.52 | 452 446 447 |
| 215.4 | 5.05 | 4.92 | 4.94 | 484 478 479 |
| 220.4 | 0.74 | -14.81 | 1.69 | 190 – 287 |
| 225.4 | 3.14 | 3.17 | 3.15 | 399 401 400 |
| 230.4 | 3.78 | 3.76 | 3.74 | 448 447 445 |
| 235.4 | 4.01 | 3.98 | 3.96 | 471 470 469 |
| 240.4 | 4.17 | 4.15 | 4.13 | 491 490 488 |
| 245.4 | 4.31 | 4.31 | 4.29 | 510 510 508 |
| 250.4 | 4.48 | 4.53 | 4.50 | 530 533 531 |
| 255.4 | 4.72 | 4.88 | 4.83 | 555 564 561 |
| 260.4 | 5.14 | 5.68 | 5.58 | 590 621 615 |
| 265.4 | 6.31 | 13.13 | 11.91 | 666 962 916 |
| 270.4 | 9.69 | -6.58 | -4.74 | 842 – – |
| 275.4 | 1.00 | 2.04 | 2.15 | 275 393 403 |
| 280.4 | 2.71 | 2.87 | 2.93 | 461 475 480 |
| 285.4 | 3.22 | 3.22 | 3.26 | 512 512 516 |
| 290.4 | 3.48 | 3.43 | 3.46 | 542 538 540 |
| 295.4 | 3.65 | 3.57 | 3.60 | 564 558 561 |
| 300.4 | 3.78 | 3.68 | 3.72 | 584 576 579 |
| 305.4 | 3.89 | 3.78 | 3.81 | 602 594 596 |
| 310.4 | 3.98 | 3.87 | 3.90 | 619 611 613 |
| 315.4 | 4.07 | 3.96 | 3.99 | 637 627 630 |
| 320.4 | 4.17 | 4.05 | 4.08 | 654 644 647 |
| 325.4 | 4.27 | 4.14 | 4.18 | 672 662 665 |
| 330.4 | 4.38 | 4.25 | 4.29 | 691 681 684 |
| 335.4 | 4.50 | 4.37 | 4.42 | 712 701 705 |
| 340.4 | 4.65 | 4.51 | 4.57 | 734 723 728 |
| 345.4 | 4.83 | 4.69 | 4.76 | 759 748 754 |
| 350.4 | 5.07 | 4.93 | 5.02 | 789 778 785 |
| 355.4 | 5.39 | 5.25 | 5.37 | 825 815 824 |
| 360.4 | 5.86 | 5.74 | 5.91 | 872 863 876 |
| 365.4 | 6.62 | 6.55 | 6.85 | 940 935 956 |
| 370.4 | 8.11 | 8.26 | 8.90 | 1055 1065 1105 |
| 375.4 | 12.82 | 15.24 | 18.21 | 1344 1466 1602 |
| 380.4 | -12.95 | 23.23 | -2.98 | – 1834 – |
| 385.4 | -5.84 | -4.23 | -6.27 | – – – |
| 390.4 | -6.25 | 1.72 | -1.48 | – 511 – |
| 395.4 | -0.97 | -0.67 | -0.06 | – – – |
| 400.4 | 0.52 | 0.76 | 0.98 | 287 348 397 |
| 405.4 | 1.22 | 1.37 | 1.50 | 447 475 497 |
| 410.4 | 1.65 | 1.75 | 1.84 | 527 543 556 |
| 415.4 | 1.94 | 2.01 | 2.07 | 579 589 598 |
| 420.4 | 2.16 | 2.20 | 2.25 | 617 624 630 |
| 425.4 | 2.32 | 2.35 | 2.38 | 648 652 657 |
| 430.4 | 2.45 | 2.46 | 2.49 | 674 676 680 |
| 435.4 | 2.55 | 2.56 | 2.58 | 696 696 700 |
| 440.4 | 2.64 | 2.64 | 2.66 | 716 715 718 |
| 445.4 | 2.71 | 2.70 | 2.72 | 734 732 735 |
| 450.4 | 2.78 | 2.76 | 2.78 | 751 748 750 |
| 455.4 | 2.83 | 2.81 | 2.82 | 766 763 765 |
| 460.4 | 2.88 | 2.85 | 2.87 | 781 777 779 |
| 465.4 | 2.92 | 2.89 | 2.90 | 795 791 793 |
| 470.4 | 2.96 | 2.92 | 2.94 | 809 804 806 |
| 475.4 | 2.99 | 2.95 | 2.96 | 822 817 819 |
| 480.4 | 3.02 | 2.98 | 2.99 | 835 829 831 |
| 485.4 | 3.05 | 3.00 | 3.02 | 847 841 843 |
| 490.4 | 3.07 | 3.03 | 3.04 | 859 853 855 |
| 495.4 | 3.09 | 3.05 | 3.06 | 871 865 866 |

Where some of the whole tensor's principal values are negative and others positive the crystal is hyperbolic, and guides light on cones. These are the ranges over which the number of negative values stays the same, leaving out those narrower than 3 cm⁻¹:

| From (cm⁻¹) | To (cm⁻¹) | Signs |
| --- | --- | --- |

A flat face binds a surface polariton near where ε rises through −1, and a small sphere resonates where it rises through −2. Taking each axis as if it were isotropic, and leaving out crossings that lie within 1 cm⁻¹ of a mode with strength along that axis:

| Axis | ε = −1 (cm⁻¹) | ε = −2 (cm⁻¹) |
| --- | --- | --- |
| x | 274, 395 | 273 |
| y | – | – |
| z | – | – |

With a break of under 0.5 cm⁻¹ taken as none, the widest band in which ε is under −1 is 383.8–389.1 cm⁻¹ along x. Such a band can end within 1 cm⁻¹ of a mode, and so at a crossing that the table leaves out.

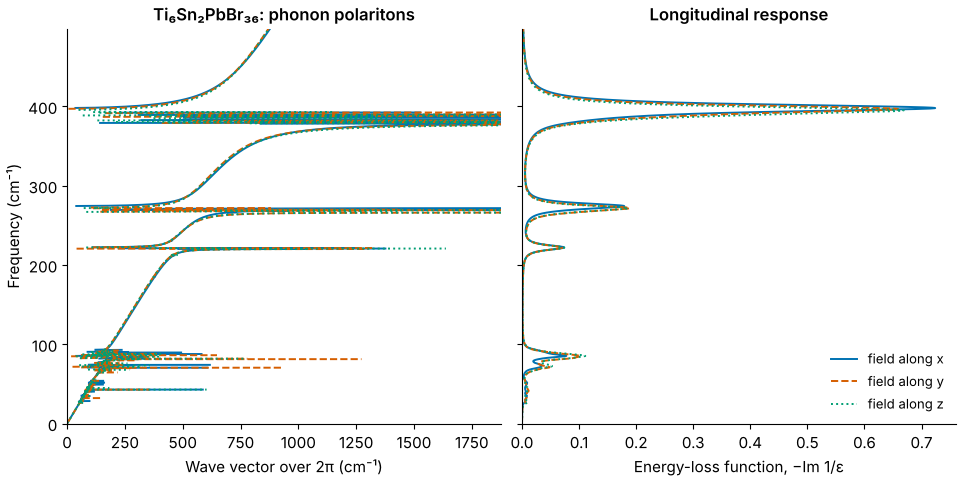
Left: the dispersion of light in ordering F1-10 (P1), without damping, for a field along each Cartesian axis. No wave travels where a curve is missing. Right: the energy-loss function with the assumed widths, which peaks at the longitudinal frequencies.

The widest ranges over which it is hyperbolic without a break, on a grid with steps of 0.08 cm⁻¹, are 378–384, 269–275 and 395–398 cm⁻¹.

## Ordering F1-1 (I222)

It stands for 25% of the polymorph at 300 K. Its modes are its own, so what follows isn't averaged with other orderings.

The modes are from r²SCAN+rVV10, and the response to a field from r²SCAN, in our DFT code.

Light and a polar vibration of the same frequency mix into a phonon polariton. Its wave vector is k = 2πν√ε(ν), where ε(ν) is ε∞ plus each mode's S/(ν₀² − ν²). The strengths S follow from the Born charges and the modes, and are printed in the log of the infrared spectrum.

With ε∞ of 3.542, 3.532 and 3.412 along x, y and z, and without damping, these give the following. A dash marks a negative permittivity, at which no wave travels.

| cm⁻¹ | ε xx | ε yy | ε zz | k/2π along x, y, z's fields (cm⁻¹) |
| --- | --- | --- | --- | --- |
| 5.4 | 4.14 | 4.23 | 4.03 | 11 11 11 |
| 10.4 | 4.14 | 4.24 | 4.03 | 21 21 21 |
| 15.4 | 4.15 | 4.25 | 4.05 | 31 32 31 |
| 20.4 | 4.18 | 4.28 | 4.08 | 42 42 41 |
| 25.4 | 4.25 | 4.36 | 0.28 | 52 53 14 |
| 30.4 | 4.51 | 4.30 | 3.94 | 65 63 60 |
| 35.4 | 4.36 | 4.94 | 4.10 | 74 79 72 |
| 40.4 | 4.17 | 4.16 | 3.48 | 82 82 75 |
| 45.4 | 3.59 | 4.45 | 4.21 | 86 96 93 |
| 50.4 | 4.02 | 4.35 | 4.40 | 101 105 106 |
| 55.4 | 4.09 | 4.96 | 4.23 | 112 123 114 |
| 60.4 | 4.22 | 4.37 | 4.99 | 124 126 135 |
| 65.4 | 4.40 | 4.76 | 4.46 | 137 143 138 |
| 70.4 | 5.68 | 8.49 | 3.22 | 168 205 126 |
| 75.4 | 3.74 | 4.20 | 2.92 | 146 154 129 |
| 80.4 | 4.18 | 4.39 | 3.38 | 164 169 148 |
| 85.4 | 1.96 | 1.52 | 2.19 | 119 105 126 |
| 90.4 | 2.20 | 1.71 | 3.28 | 134 118 164 |
| 95.4 | 3.62 | 3.30 | 3.51 | 181 173 179 |
| 100.4 | 3.75 | 3.54 | 3.59 | 194 189 190 |
| 105.4 | 3.82 | 3.65 | 3.65 | 206 201 201 |
| 110.4 | 3.86 | 3.73 | 3.69 | 217 213 212 |
| 115.4 | 3.89 | 3.78 | 3.71 | 228 224 222 |
| 120.4 | 3.91 | 3.82 | 3.74 | 238 235 233 |
| 125.4 | 3.94 | 3.86 | 3.76 | 249 246 243 |
| 130.4 | 3.95 | 3.88 | 3.78 | 259 257 253 |
| 135.4 | 3.97 | 3.91 | 3.80 | 270 268 264 |
| 140.4 | 3.99 | 3.93 | 3.81 | 280 278 274 |
| 145.4 | 4.01 | 3.96 | 3.83 | 291 289 285 |
| 150.4 | 4.02 | 3.98 | 3.85 | 302 300 295 |
| 155.4 | 4.04 | 4.00 | 3.86 | 312 311 305 |
| 160.4 | 4.06 | 4.02 | 3.88 | 323 322 316 |
| 165.4 | 4.08 | 4.05 | 3.90 | 334 333 327 |
| 170.4 | 4.10 | 4.07 | 3.92 | 345 344 337 |
| 175.4 | 4.12 | 4.10 | 3.95 | 356 355 348 |
| 180.4 | 4.15 | 4.13 | 3.97 | 367 367 360 |
| 185.4 | 4.18 | 4.16 | 4.00 | 379 378 371 |
| 190.4 | 4.21 | 4.20 | 4.04 | 391 390 383 |
| 195.4 | 4.26 | 4.26 | 4.09 | 403 403 395 |
| 200.4 | 4.32 | 4.32 | 4.15 | 416 417 408 |
| 205.4 | 4.40 | 4.42 | 4.26 | 431 432 424 |
| 210.4 | 4.55 | 4.59 | 4.44 | 449 451 444 |
| 215.4 | 4.87 | 4.97 | 5.02 | 475 480 483 |
| 220.4 | 7.09 | 8.20 | -2.64 | 587 631 – |
| 225.4 | 2.95 | 2.93 | 3.27 | 387 386 408 |
| 230.4 | 3.77 | 3.74 | 3.68 | 447 446 442 |
| 235.4 | 4.02 | 4.01 | 3.87 | 472 471 463 |
| 240.4 | 4.18 | 4.19 | 4.01 | 492 492 481 |
| 245.4 | 4.33 | 4.36 | 4.15 | 511 512 500 |
| 250.4 | 4.50 | 4.55 | 4.33 | 531 534 521 |
| 255.4 | 4.73 | 4.84 | 4.63 | 556 562 550 |
| 260.4 | 5.15 | 5.38 | 5.38 | 591 604 604 |
| 265.4 | 6.25 | 6.94 | 13.71 | 663 699 983 |
| 270.4 | 18.87 | -123.31 | 1.61 | 1175 – 344 |
| 275.4 | 1.07 | 1.11 | 2.90 | 285 290 469 |
| 280.4 | 2.70 | 2.56 | 3.29 | 460 448 509 |
| 285.4 | 3.21 | 3.07 | 3.50 | 511 500 534 |
| 290.4 | 3.47 | 3.34 | 3.63 | 541 531 554 |
| 295.4 | 3.64 | 3.53 | 3.74 | 564 555 571 |
| 300.4 | 3.77 | 3.66 | 3.83 | 584 575 588 |
| 305.4 | 3.88 | 3.77 | 3.91 | 602 593 604 |
| 310.4 | 3.98 | 3.87 | 4.00 | 619 611 620 |
| 315.4 | 4.07 | 3.97 | 4.08 | 636 628 637 |
| 320.4 | 4.16 | 4.06 | 4.17 | 654 646 655 |
| 325.4 | 4.26 | 4.16 | 4.28 | 672 664 673 |
| 330.4 | 4.37 | 4.27 | 4.40 | 690 683 693 |
| 335.4 | 4.49 | 4.40 | 4.54 | 711 703 714 |
| 340.4 | 4.64 | 4.54 | 4.72 | 733 726 739 |
| 345.4 | 4.81 | 4.72 | 4.95 | 758 751 768 |
| 350.4 | 5.04 | 4.95 | 5.26 | 787 780 803 |
| 355.4 | 5.35 | 5.27 | 5.71 | 822 816 849 |
| 360.4 | 5.80 | 5.73 | 6.44 | 868 863 915 |
| 365.4 | 6.54 | 6.47 | 7.81 | 934 929 1021 |
| 370.4 | 8.03 | 7.89 | 11.34 | 1049 1040 1247 |
| 375.4 | 14.30 | 11.73 | 42.32 | 1419 1286 2442 |
| 380.4 | 4.26 | 63.80 | -7.36 | 786 3038 – |
| 385.4 | 64.65 | -7.96 | -2.36 | 3099 – – |
| 390.4 | -6.00 | -1.77 | -0.23 | – – – |
| 395.4 | -1.23 | 0.08 | 0.70 | – 113 331 |
| 400.4 | 0.30 | 0.97 | 1.28 | 219 394 453 |
| 405.4 | 1.07 | 1.49 | 1.65 | 420 495 521 |
| 410.4 | 1.55 | 1.84 | 1.91 | 510 556 568 |
| 415.4 | 1.87 | 2.08 | 2.11 | 567 599 603 |
| 420.4 | 2.10 | 2.26 | 2.26 | 609 632 632 |
| 425.4 | 2.27 | 2.40 | 2.38 | 641 660 656 |
| 430.4 | 2.41 | 2.52 | 2.48 | 668 683 677 |
| 435.4 | 2.52 | 2.61 | 2.56 | 691 704 696 |
| 440.4 | 2.61 | 2.69 | 2.63 | 712 722 714 |
| 445.4 | 2.69 | 2.76 | 2.69 | 730 739 730 |
| 450.4 | 2.75 | 2.81 | 2.74 | 747 755 745 |
| 455.4 | 2.81 | 2.86 | 2.78 | 763 770 760 |
| 460.4 | 2.86 | 2.90 | 2.82 | 778 785 773 |
| 465.4 | 2.90 | 2.94 | 2.86 | 793 798 787 |
| 470.4 | 2.94 | 2.98 | 2.89 | 807 811 799 |
| 475.4 | 2.97 | 3.01 | 2.92 | 820 824 812 |
| 480.4 | 3.01 | 3.03 | 2.94 | 833 837 824 |
| 485.4 | 3.03 | 3.06 | 2.96 | 845 849 836 |
| 490.4 | 3.06 | 3.08 | 2.99 | 858 861 847 |
| 495.4 | 3.08 | 3.10 | 3.00 | 870 873 859 |

Where some of the whole tensor's principal values are negative and others positive the crystal is hyperbolic, and guides light on cones. These are the ranges over which the number of negative values stays the same, leaving out those narrower than 3 cm⁻¹:

| From (cm⁻¹) | To (cm⁻¹) | Signs |
| --- | --- | --- |
| 381 | 386 | two negative |
| 395 | 399 | one principal value negative |

A flat face binds a surface polariton near where ε rises through −1, and a small sphere resonates where it rises through −2. Taking each axis as if it were isotropic, and leaving out crossings that lie within 1 cm⁻¹ of a mode with strength along that axis:

| Axis | ε = −1 (cm⁻¹) | ε = −2 (cm⁻¹) |
| --- | --- | --- |
| x | 274, 379, 396 | 273, 379, 394 |
| y | 273, 392 | 273 |
| z | 268, 388 | 268 |

With a break of under 0.5 cm⁻¹ taken as none, the widest band in which ε is under −1 is 386.0–395.9 cm⁻¹ along x, 381.2–392.0 cm⁻¹ along y and 376.7–388.1 cm⁻¹ along z. Such a band can end within 1 cm⁻¹ of a mode, and so at a crossing that the table leaves out.

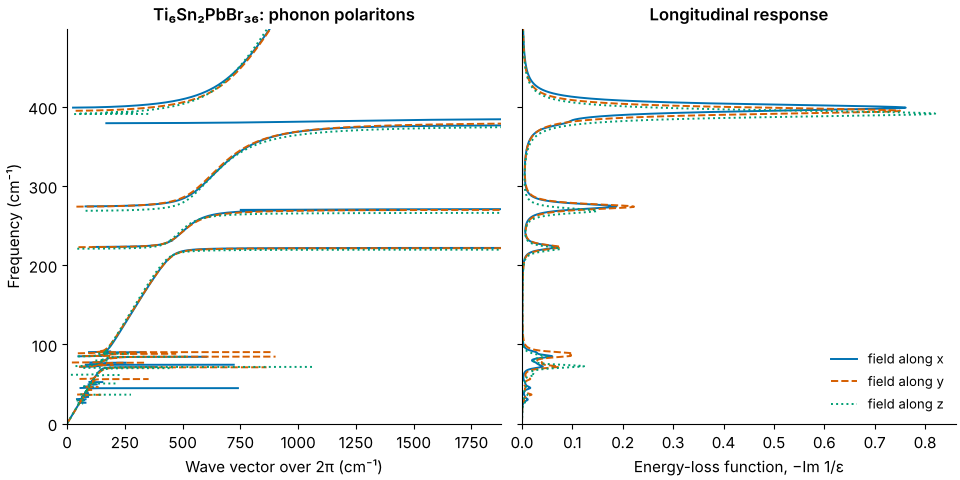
Left: the dispersion of light in ordering F1-1 (I222), without damping, for a field along each Cartesian axis. No wave travels where a curve is missing. Right: the energy-loss function with the assumed widths, which peaks at the longitudinal frequencies.

The widest ranges over which it is hyperbolic without a break, on a grid with steps of 0.08 cm⁻¹, are 377–386, 393–399 and 270–274 cm⁻¹.

## Ordering F1-18 (P1)

It stands for 13% of the polymorph at 300 K. Its modes are its own, so what follows isn't averaged with other orderings.

The modes are from r²SCAN+rVV10, and the response to a field from r²SCAN, in our DFT code.

Light and a polar vibration of the same frequency mix into a phonon polariton. Its wave vector is k = 2πν√ε(ν), where ε(ν) is ε∞ plus each mode's S/(ν₀² − ν²). The strengths S follow from the Born charges and the modes, and are printed in the log of the infrared spectrum.

With ε∞ of 3.549, 3.459 and 3.470 along x, y and z, and without damping, these give the following. A dash marks a negative permittivity, at which no wave travels. Only the diagonal is used, which is approximate in a crystal of this low symmetry.

| cm⁻¹ | ε xx | ε yy | ε zz | k/2π along x, y, z's fields (cm⁻¹) |
| --- | --- | --- | --- | --- |
| 5.4 | 4.17 | 4.13 | 4.16 | 11 11 11 |
| 10.4 | 4.18 | 4.14 | 4.17 | 21 21 21 |
| 15.4 | 4.19 | 4.15 | 4.19 | 32 31 32 |
| 20.4 | 4.22 | 4.19 | 4.24 | 42 42 42 |
| 25.4 | 4.29 | 4.40 | 4.67 | 53 53 55 |
| 30.4 | 4.52 | 4.18 | 4.01 | 65 62 61 |
| 35.4 | 3.61 | 4.04 | 4.25 | 67 71 73 |
| 40.4 | 4.03 | 4.07 | 4.12 | 81 82 82 |
| 45.4 | 4.16 | 2.98 | 3.96 | 93 78 90 |
| 50.4 | 4.23 | 4.13 | 4.38 | 104 102 106 |
| 55.4 | 4.17 | 4.17 | 4.20 | 113 113 114 |
| 60.4 | 4.29 | 4.41 | 4.44 | 125 127 127 |
| 65.4 | 4.48 | 4.79 | 5.38 | 138 143 152 |
| 70.4 | -14.68 | -31.95 | 3.12 | – – 124 |
| 75.4 | 4.00 | 6.37 | 5.01 | 151 190 169 |
| 80.4 | 4.61 | 4.12 | 4.19 | 173 163 165 |
| 85.4 | 15.92 | 1.18 | 10.78 | 341 93 280 |
| 90.4 | 3.06 | 2.70 | 2.78 | 158 148 151 |
| 95.4 | 3.37 | 3.31 | 3.25 | 175 173 172 |
| 100.4 | 3.62 | 3.50 | 3.48 | 191 188 187 |
| 105.4 | 3.73 | 3.61 | 3.59 | 204 200 200 |
| 110.4 | 3.80 | 3.67 | 3.66 | 215 212 211 |
| 115.4 | 3.84 | 3.72 | 3.71 | 226 222 222 |
| 120.4 | 3.88 | 3.75 | 3.75 | 237 233 233 |
| 125.4 | 3.90 | 3.78 | 3.78 | 248 244 244 |
| 130.4 | 3.93 | 3.81 | 3.81 | 258 254 255 |
| 135.4 | 3.95 | 3.83 | 3.84 | 269 265 265 |
| 140.4 | 3.97 | 3.85 | 3.86 | 280 276 276 |
| 145.4 | 3.99 | 3.87 | 3.88 | 290 286 286 |
| 150.4 | 4.01 | 3.89 | 3.90 | 301 297 297 |
| 155.4 | 4.03 | 3.91 | 3.92 | 312 307 308 |
| 160.4 | 4.05 | 3.93 | 3.94 | 323 318 318 |
| 165.4 | 4.07 | 3.96 | 3.97 | 334 329 329 |
| 170.4 | 4.09 | 3.98 | 3.99 | 345 340 340 |
| 175.4 | 4.12 | 4.01 | 4.02 | 356 351 352 |
| 180.4 | 4.14 | 4.04 | 4.05 | 367 362 363 |
| 185.4 | 4.18 | 4.08 | 4.11 | 379 375 376 |
| 190.4 | 4.21 | 4.10 | 4.11 | 391 386 386 |
| 195.4 | 4.26 | 4.16 | 4.16 | 403 398 399 |
| 200.4 | 4.32 | 4.22 | 4.23 | 417 412 412 |
| 205.4 | 4.41 | 4.32 | 4.33 | 431 427 427 |
| 210.4 | 4.56 | 4.50 | 4.51 | 449 447 447 |
| 215.4 | 4.87 | 4.97 | 4.89 | 475 480 476 |
| 220.4 | 148.72 | 707.95 | 215.63 | 2688 5864 3236 |
| 225.4 | 2.56 | 3.13 | 2.83 | 360 399 379 |
| 230.4 | 3.70 | 3.72 | 3.65 | 443 444 440 |
| 235.4 | 3.98 | 3.93 | 3.90 | 470 467 465 |
| 240.4 | 4.16 | 4.09 | 4.08 | 490 486 486 |
| 245.4 | 4.32 | 4.25 | 4.25 | 510 506 506 |
| 250.4 | 4.50 | 4.45 | 4.46 | 531 528 529 |
| 255.4 | 4.77 | 4.75 | 4.80 | 558 556 560 |
| 260.4 | 5.31 | 5.36 | 5.60 | 600 603 616 |
| 265.4 | 8.54 | 7.96 | 12.42 | 776 749 936 |
| 270.4 | 6.98 | -5.66 | 0.50 | 714 – 192 |
| 275.4 | 0.94 | 1.80 | 2.30 | 267 369 418 |
| 280.4 | 2.78 | 2.81 | 3.04 | 468 470 489 |
| 285.4 | 3.27 | 3.19 | 3.34 | 516 510 521 |
| 290.4 | 3.52 | 3.40 | 3.52 | 544 536 545 |
| 295.4 | 3.68 | 3.55 | 3.65 | 567 557 564 |
| 300.4 | 3.80 | 3.67 | 3.75 | 586 575 582 |
| 305.4 | 3.91 | 3.76 | 3.84 | 604 593 599 |
| 310.4 | 4.00 | 3.85 | 3.93 | 621 609 615 |
| 315.4 | 4.09 | 3.94 | 4.02 | 638 626 632 |
| 320.4 | 4.19 | 4.03 | 4.11 | 655 643 649 |
| 325.4 | 4.28 | 4.12 | 4.21 | 674 661 667 |
| 330.4 | 4.39 | 4.22 | 4.32 | 693 679 687 |
| 335.4 | 4.52 | 4.34 | 4.45 | 713 699 707 |
| 340.4 | 4.67 | 4.48 | 4.61 | 736 721 731 |
| 345.4 | 4.86 | 4.66 | 4.80 | 761 745 757 |
| 350.4 | 5.10 | 4.88 | 5.07 | 791 774 789 |
| 355.4 | 5.43 | 5.19 | 5.44 | 828 810 829 |
| 360.4 | 5.91 | 5.64 | 6.01 | 876 856 883 |
| 365.4 | 6.69 | 6.38 | 7.00 | 945 923 967 |
| 370.4 | 8.21 | 7.86 | 9.21 | 1061 1039 1124 |
| 375.4 | 12.62 | 12.81 | 18.93 | 1334 1343 1633 |
| 380.4 | -101.75 | -19.78 | -19.80 | – – – |
| 385.4 | 35.19 | 19.24 | 17.21 | 2286 1690 1599 |
| 390.4 | -1.91 | -1.33 | 3.93 | – – 774 |
| 395.4 | -0.84 | -1.02 | -0.05 | – – – |
| 400.4 | 0.65 | 0.62 | 1.02 | 324 316 404 |
| 405.4 | 1.30 | 1.29 | 1.52 | 463 460 501 |
| 410.4 | 1.71 | 1.69 | 1.85 | 536 534 558 |
| 415.4 | 1.98 | 1.96 | 2.08 | 585 582 599 |
| 420.4 | 2.19 | 2.16 | 2.25 | 622 618 631 |
| 425.4 | 2.35 | 2.32 | 2.39 | 652 647 657 |
| 430.4 | 2.47 | 2.44 | 2.49 | 677 672 680 |
| 435.4 | 2.57 | 2.53 | 2.58 | 698 693 700 |
| 440.4 | 2.66 | 2.61 | 2.66 | 718 712 718 |
| 445.4 | 2.73 | 2.68 | 2.72 | 736 729 734 |
| 450.4 | 2.79 | 2.74 | 2.77 | 752 746 750 |
| 455.4 | 2.84 | 2.79 | 2.82 | 768 761 765 |
| 460.4 | 2.89 | 2.83 | 2.86 | 783 775 779 |
| 465.4 | 2.93 | 2.87 | 2.90 | 797 789 792 |
| 470.4 | 2.97 | 2.91 | 2.93 | 810 802 805 |
| 475.4 | 3.00 | 2.94 | 2.96 | 823 815 818 |
| 480.4 | 3.03 | 2.97 | 2.99 | 836 827 830 |
| 485.4 | 3.06 | 2.99 | 3.01 | 848 839 842 |
| 490.4 | 3.08 | 3.01 | 3.03 | 861 851 854 |
| 495.4 | 3.10 | 3.03 | 3.05 | 872 863 866 |

Where some of the whole tensor's principal values are negative and others positive the crystal is hyperbolic, and guides light on cones. These are the ranges over which the number of negative values stays the same, leaving out those narrower than 3 cm⁻¹:

| From (cm⁻¹) | To (cm⁻¹) | Signs |
| --- | --- | --- |

A flat face binds a surface polariton near where ε rises through −1, and a small sphere resonates where it rises through −2. Taking each axis as if it were isotropic, and leaving out crossings that lie within 1 cm⁻¹ of a mode with strength along that axis:

| Axis | ε = −1 (cm⁻¹) | ε = −2 (cm⁻¹) |
| --- | --- | --- |
| x | 274 | – |
| y | 395 | – |
| z | – | – |

With a break of under 0.5 cm⁻¹ taken as none, the widest band in which ε is under −1 is 383.1–391.5 cm⁻¹ along x and 385.5–391.8 cm⁻¹ along y. Such a band can end within 1 cm⁻¹ of a mode, and so at a crossing that the table leaves out.

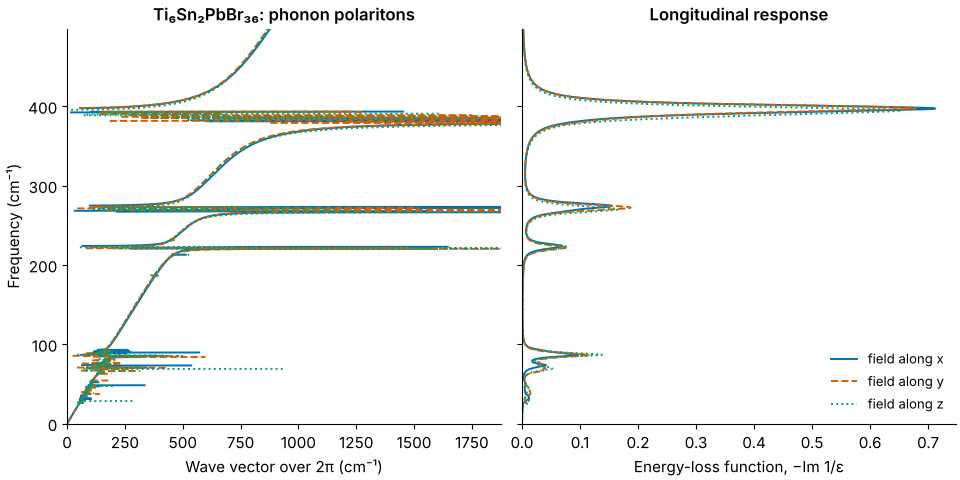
Left: the dispersion of light in ordering F1-18 (P1), without damping, for a field along each Cartesian axis. No wave travels where a curve is missing. Right: the energy-loss function with the assumed widths, which peaks at the longitudinal frequencies.

The widest ranges over which it is hyperbolic without a break, on a grid with steps of 0.08 cm⁻¹, are 267–273 cm⁻¹.
